# Infrared spectrum and reflectivity: AlAsXeO5, polymorph S16

The nominal charges in AlAsXeO5 are Al +3, As +5, Xe +2 and O -2.

## The lines

A vibration absorbs infrared light if it moves charge. Its dipole p is the sum over the atoms of the Born charge times the mass-weighted eigenvector over the root of the mass. The modes are from r²SCAN+rVV10 and the Born charges from HSE06, both in our DFT code. A line's strength, averaged over directions, is 974.88 |p|² in km/mol of cells, with p in e/√amu. For the strongest, at 948 cm⁻¹ (E), that is 974.88 × 4.80704 = 4686.3 km/mol, or 1171.6 for each of the cell's 4 formula units.

The log of the vibrations tells of the spins.

| cm⁻¹ | µm | Symmetry | Strength (km/mol per formula unit) | Share of all (%) | Share along x, y, z (%) | Kinetic energy and motion |
| --- | --- | --- | --- | --- | --- | --- |
| 14.3 | 699.9 | E (⊥ c) | 0 | 0.0 | 50 50 0 | O 34%, As 31%, Xe 23% |
| 18.0 | 555.4 | A1 (∥ c) | 0 | 0.0 | 0 0 100 | O 34%, As 31%, Xe 23% |
| 18.2 | 548.8 | E (⊥ c) | 0 | 0.0 | 50 50 0 | Xe 81% |
| 23.2 | 431.7 | A1 (∥ c) | 0.0002 | 0.0 | 0 0 100 | Xe 81% |
| 29.9 | 334.3 | E (⊥ c) | 0 | 0.0 | 50 50 0 | Xe 76% |
| 31.5 | 317.2 | E (⊥ c) | 0 | 0.0 | 50 50 0 | Xe 99% |
| 36.2 | 276.0 | E (⊥ c) | 0.0009 | 0.0 | 50 50 0 | Xe 77% |
| 39.3 | 254.5 | A1 (∥ c) | 0 | 0.0 | 0 0 100 | Xe 76% |
| 42.2 | 237.1 | A1 (∥ c) | 0.0001 | 0.0 | 0 0 100 | Xe 100% |
| 48.2 | 207.4 | A1 (∥ c) | 0.0036 | 0.0 | 0 0 100 | Xe 77% |
| 77.7 | 128.8 | A1 (∥ c) | 0.0028 | 0.0 | 0 0 100 | O 93%; shifts O₂ groups |
| 78.2 | 127.9 | A1 (∥ c) | 0.0035 | 0.0 | 0 0 100 | O 92%; shifts O₂ groups |
| 83.9 | 119.2 | E (⊥ c) | 0 | 0.0 | 50 50 0 | As 48%, O 40% |
| 84.1 | 118.9 | E (⊥ c) | 0.0002 | 0.0 | 50 50 0 | As 48%, O 40% |
| 107.6 | 92.9 | E (⊥ c) | 0.0083 | 0.0 | 50 50 0 | O 93%; shifts O₂ groups |
| 107.7 | 92.9 | E (⊥ c) | 4.66 | 0.1 | 50 50 0 | O 93%; shifts O₂ groups |
| 111.1 | 90.0 | E (⊥ c) | 0.0007 | 0.0 | 50 50 0 | O 97%; turns O₂ groups |
| 111.1 | 90.0 | E (⊥ c) | 0 | 0.0 | 50 50 0 | O 97%; turns O₂ groups |
| 122.0 | 81.9 | E (⊥ c) | 0.0001 | 0.0 | 50 50 0 | O 87% |
| 122.2 | 81.8 | E (⊥ c) | 0 | 0.0 | 50 50 0 | O 87% |
| 186.8 | 53.5 | E (⊥ c) | 55.8 | 1.6 | 50 50 0 | O 97% |
| 186.8 | 53.5 | E (⊥ c) | 0.0291 | 0.0 | 50 50 0 | O 97% |
| 195.4 | 51.2 | A1 (∥ c) | 0.0004 | 0.0 | 0 0 100 | As 69%, O 17% |
| 195.9 | 51.0 | A1 (∥ c) | 0 | 0.0 | 0 0 100 | As 69%, O 17% |
| 303.6 | 32.9 | E (⊥ c) | 0.680 | 0.0 | 50 50 0 | O 79% |
| 303.6 | 32.9 | E (⊥ c) | 0.0078 | 0.0 | 50 50 0 | O 79% |
| 314.1 | 31.8 | E (⊥ c) | 1.26 | 0.0 | 50 50 0 | O 80% |
| 314.4 | 31.8 | E (⊥ c) | 0.0001 | 0.0 | 50 50 0 | O 80% |
| 317.9 | 31.5 | E (⊥ c) | 611 | 17.5 | 50 50 0 | O 81% |
| 318.1 | 31.4 | E (⊥ c) | 0.0211 | 0.0 | 50 50 0 | O 81% |
| 334.6 | 29.9 | A1 (∥ c) | 0.0003 | 0.0 | 0 0 100 | O 60%, Al 39% |
| 334.9 | 29.9 | A1 (∥ c) | 0 | 0.0 | 0 0 100 | O 60%, Al 39% |
| 362.1 | 27.6 | E (⊥ c) | 0 | 0.0 | 50 50 0 | O 88% |
| 362.1 | 27.6 | E (⊥ c) | 0 | 0.0 | 50 50 0 | O 88% |
| 449.9 | 22.2 | A1 (∥ c) | 7.05 | 0.2 | 0 0 100 | As 43%, Al 39%, O 19% |
| 450.2 | 22.2 | A1 (∥ c) | 0.0162 | 0.0 | 0 0 100 | Al 42%, As 41%, O 16% |
| 530.6 | 18.8 | A1 (∥ c) | 276 | 7.9 | 0 0 100 | O 63%, Al 35% |
| 561.4 | 17.8 | A1 (∥ c) | 0 | 0.0 | 0 0 100 | O 67%, Al 30% |
| 602.6 | 16.6 | E (⊥ c) | 85.0 | 2.4 | 50 50 0 | Al 55%, O 23%, As 22% |
| 603.0 | 16.6 | E (⊥ c) | 0.136 | 0.0 | 50 50 0 | Al 55%, O 23%, As 22% |
| 603.1 | 16.6 | E (⊥ c) | 26.6 | 0.8 | 50 50 0 | Al 55%, O 23%, As 22% |
| 603.6 | 16.6 | E (⊥ c) | 0.0014 | 0.0 | 50 50 0 | Al 55%, O 23%, As 22% |
| 643.4 | 15.5 | A1 (∥ c) | 0.0006 | 0.0 | 0 0 100 | Al 43%, O 36%, As 21% |
| 643.5 | 15.5 | A1 (∥ c) | 0 | 0.0 | 0 0 100 | Al 43%, O 36%, As 21% |
| 947.5 | 10.6 | E (⊥ c) | 42.1 | 1.2 | 50 50 0 | O 84%; stretches As–O and Al–O |
| 947.5 | 10.6 | E (⊥ c) | 607 | 17.4 | 50 50 0 | O 84%; stretches As–O and Al–O |
| 947.6 | 10.6 | E (⊥ c) | 1172 | 33.7 | 50 50 0 | O 84%; stretches As–O and Al–O |
| 947.7 | 10.6 | E (⊥ c) | 83.0 | 2.4 | 50 50 0 | O 84%; stretches As–O and Al–O |
| 984.6 | 10.2 | A1 (∥ c) | 0.0002 | 0.0 | 0 0 100 | O 87%; stretches As–O and Al–O |
| 984.6 | 10.2 | A1 (∥ c) | 0 | 0.0 | 0 0 100 | O 87%; stretches As–O and Al–O |
| 1031.1 | 9.7 | A1 (∥ c) | 0.0098 | 0.0 | 0 0 100 | O 100%; stretches As–O and Al–O |
| 1031.1 | 9.7 | A1 (∥ c) | 0.0023 | 0.0 | 0 0 100 | O 100%; stretches As–O and Al–O |
| 1032.5 | 9.7 | A1 (∥ c) | 32.0 | 0.9 | 0 0 100 | O 94%; stretches As–O and Al–O |
| 1033.8 | 9.7 | A1 (∥ c) | 0.0033 | 0.0 | 0 0 100 | O 94%; stretches As–O and Al–O |
| 1085.4 | 9.2 | A1 (∥ c) | 478 | 13.7 | 0 0 100 | O 86%; stretches Al–O and As–O |
| 1116.0 | 9.0 | A1 (∥ c) | 0 | 0.0 | 0 0 100 | O 84%; stretches As–O and Al–O |
| 1589.7 | 6.3 | A1 (∥ c) | 0.0001 | 0.0 | 0 0 100 | O 100%; stretches O–O |
| 1589.8 | 6.3 | A1 (∥ c) | 0.0001 | 0.0 | 0 0 100 | O 100%; stretches O–O |

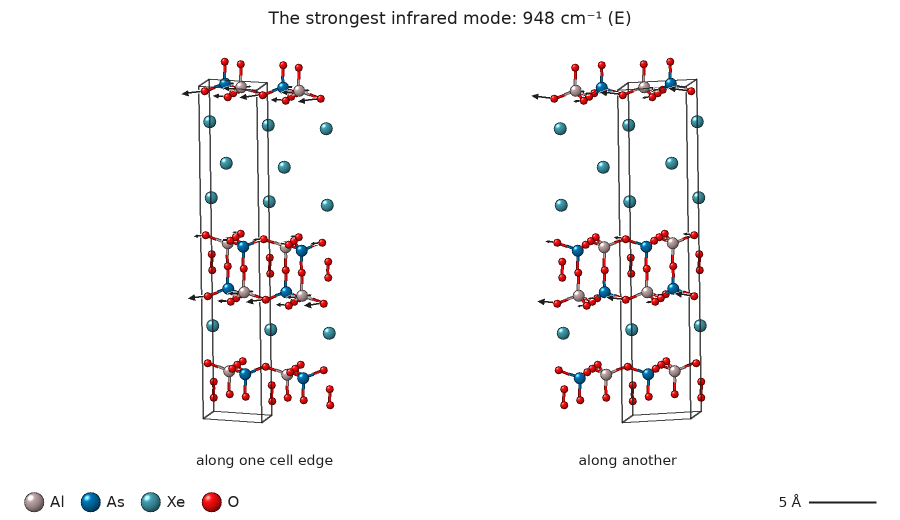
The strongest infrared mode of polymorph S16 of AlAsXeO5, at 948 cm⁻¹ (E). Its kinetic energy and motion: O 84%; stretches As–O and Al–O. One of its partners is drawn. The arrows give the atoms' displacements, much enlarged and seen along two edges of the cell. Those under 15% of the largest are left out.

## The spectrum

A line's oscillator tensor is S(αβ) = 4π(e²/4πε₀) p(α) p(β)/V, with e²/4πε₀ = 14.400 eV Å and V = 664.94 Å³, times 521.47² to put it in cm⁻². With ε∞, from the permittivity's run, in the last row:

| cm⁻¹ | S xx | yy | zz | yz | xz | xy |
| --- | --- | --- | --- | --- | --- | --- |
| 14.3 | 0 | 0 | 0 | 0 | 0 | 0 |
| 18.0 | 0 | 0 | 0 | 0 | 0 | 0 |
| 18.2 | 0 | 0 | 0 | 0 | 0 | 0 |
| 23.2 | 0 | 0 | 0 | 0 | 0 | 0 |
| 29.9 | 0 | 0 | 0 | 0 | 0 | 0 |
| 31.5 | 0 | 0 | 0 | 0 | 0 | 0 |
| 36.2 | 0 | 0 | 0 | 0 | 0 | 0 |
| 39.3 | 0 | 0 | 0 | 0 | 0 | 0 |
| 42.2 | 0 | 0 | 0 | 0 | 0 | 0 |
| 48.2 | 0 | 0 | 1 | 0 | 0 | 0 |
| 77.7 | 0 | 0 | 1 | 0 | 0 | 0 |
| 78.2 | 0 | 0 | 1 | 0 | 0 | 0 |
| 83.9 | 0 | 0 | 0 | 0 | 0 | 0 |
| 84.1 | 0 | 0 | 0 | 0 | 0 | 0 |
| 107.6 | 1 | 1 | 0 | 0 | 0 | 0 |
| 107.7 | 707 | 707 | 0 | 0 | 0 | 0 |
| 111.1 | 0 | 0 | 0 | 0 | 0 | 0 |
| 111.1 | 0 | 0 | 0 | 0 | 0 | 0 |
| 122.0 | 0 | 0 | 0 | 0 | 0 | 0 |
| 122.2 | 0 | 0 | 0 | 0 | 0 | 0 |
| 186.8 | 8476 | 8476 | 0 | 0 | 0 | 0 |
| 186.8 | 4 | 4 | 0 | 0 | 0 | 0 |
| 195.4 | 0 | 0 | 0 | 0 | 0 | 0 |
| 195.9 | 0 | 0 | 0 | 0 | 0 | 0 |
| 303.6 | 103 | 103 | 0 | 0 | 0 | 0 |
| 303.6 | 1 | 1 | 0 | 0 | 0 | 0 |
| 314.1 | 191 | 191 | 0 | 0 | 0 | 0 |
| 314.4 | 0 | 0 | 0 | 0 | 0 | 0 |
| 317.9 | 92759 | 92759 | 0 | 0 | 0 | 0 |
| 318.1 | 3 | 3 | 0 | 0 | 0 | 0 |
| 334.6 | 0 | 0 | 0 | 0 | 0 | 0 |
| 334.9 | 0 | 0 | 0 | 0 | 0 | 0 |
| 362.1 | 0 | 0 | 0 | 0 | 0 | 0 |
| 362.1 | 0 | 0 | 0 | 0 | 0 | 0 |
| 449.9 | 0 | 0 | 2141 | 0 | 0 | 0 |
| 450.2 | 0 | 0 | 5 | 0 | 0 | 0 |
| 530.6 | 0 | 0 | 83743 | 0 | 0 | 0 |
| 561.4 | 0 | 0 | 0 | 0 | 0 | 0 |
| 602.6 | 12898 | 12898 | 0 | 0 | 0 | 0 |
| 603.0 | 21 | 21 | 0 | 0 | 0 | 0 |
| 603.1 | 4031 | 4031 | 0 | 0 | 0 | 0 |
| 603.6 | 0 | 0 | 0 | 0 | 0 | 0 |
| 643.4 | 0 | 0 | 0 | 0 | 0 | 0 |
| 643.5 | 0 | 0 | 0 | 0 | 0 | 0 |
| 947.5 | 6393 | 6393 | 0 | 0 | 0 | 0 |
| 947.5 | 92126 | 92126 | 0 | 0 | 0 | 0 |
| 947.6 | 177862 | 177862 | 0 | 0 | 0 | 0 |
| 947.7 | 12594 | 12594 | 0 | 0 | 0 | 0 |
| 984.6 | 0 | 0 | 0 | 0 | 0 | 0 |
| 984.6 | 0 | 0 | 0 | 0 | 0 | 0 |
| 1031.1 | 0 | 0 | 3 | 0 | 0 | 0 |
| 1031.1 | 0 | 0 | 1 | 0 | 0 | 0 |
| 1032.5 | 0 | 0 | 9715 | 0 | 0 | 0 |
| 1033.8 | 0 | 0 | 1 | 0 | 0 | 0 |
| 1085.4 | 0 | 0 | 145148 | 0 | 0 | 0 |
| 1116.0 | 0 | 0 | 0 | 0 | 0 | 0 |
| 1589.7 | 0 | 0 | 0 | 0 | 0 | 0 |
| 1589.8 | 0 | 0 | 0 | 0 | 0 | 0 |
| ε∞ | 2.196 | 2.196 | 2.178 | 0.000 | 0.000 | 0.000 |

Each line is a damped oscillator, which adds S/(ω₀² − ω² − iγω) to ε∞. A harmonic calculation gives no γ, so for drawing and tabulating the curves it is set to 3 cm⁻¹ plus 2% of ω₀, which is a setting and not a result. The peaks' heights rest on that, and their areas don't. With the complex index N = √ε, the reflectivity at normal incidence is |(N − 1)/(N + 1)|² and the absorption coefficient is 4πω Im N, with ω in cm⁻¹. Where a line is strong enough for its longitudinal frequency to lie well above it compared with the damping, the real part of the permittivity along its polarisation is negative over much of the range between the two, so light of that polarisation is strongly reflected there (a reststrahlen band), with a peak reflectivity that depends on the assumed damping.

| cm⁻¹ | ε xx (real, imaginary) | ε yy (real, imaginary) | ε zz (real, imaginary) | Reflectivity along x, y, z (%) | Mean absorption (cm⁻¹) |
| --- | --- | --- | --- | --- | --- |
| 20 | 3.80, 0.00 | 3.80, 0.00 | 2.62, 0.00 | 10.4 10.4 5.6 | 0.165 |
| 40 | 3.83, 0.01 | 3.83, 0.01 | 2.62, 0.00 | 10.5 10.5 5.6 | 0.711 |
| 60 | 3.88, 0.01 | 3.88, 0.01 | 2.62, 0.00 | 10.7 10.7 5.6 | 1.77 |
| 80 | 3.98, 0.02 | 3.98, 0.02 | 2.62, 0.00 | 11.1 11.1 5.6 | 4.66 |
| 100 | 4.33, 0.15 | 4.33, 0.15 | 2.63, 0.00 | 12.3 12.3 5.6 | 30.6 |
| 120 | 3.82, 0.08 | 3.82, 0.08 | 2.64, 0.00 | 10.4 10.4 5.7 | 22.1 |
| 140 | 4.18, 0.06 | 4.18, 0.06 | 2.64, 0.00 | 11.8 11.8 5.7 | 18.3 |
| 160 | 4.66, 0.13 | 4.66, 0.13 | 2.65, 0.00 | 13.5 13.5 5.7 | 42.2 |
| 180 | 6.66, 1.39 | 6.66, 1.39 | 2.66, 0.00 | 20.1 20.1 5.8 | 403 |
| 200 | 2.53, 0.46 | 2.53, 0.46 | 2.67, 0.00 | 5.6 5.6 5.8 | 241 |
| 220 | 3.72, 0.14 | 3.72, 0.14 | 2.69, 0.01 | 10.1 10.1 5.9 | 68.5 |
| 240 | 4.34, 0.14 | 4.34, 0.14 | 2.71, 0.01 | 12.4 12.4 5.9 | 69.6 |
| 260 | 5.10, 0.22 | 5.10, 0.22 | 2.73, 0.01 | 14.9 14.9 6.0 | 108 |
| 280 | 6.46, 0.48 | 6.46, 0.48 | 2.75, 0.01 | 19.0 19.0 6.1 | 226 |
| 300 | 10.37, 2.04 | 10.37, 2.04 | 2.78, 0.01 | 28.3 28.3 6.2 | 797 |
| 320 | -9.13, 25.81 | -9.13, 25.81 | 2.81, 0.01 | 64.9 64.9 6.4 | 11459 |
| 340 | -3.58, 1.34 | -3.58, 1.34 | 2.85, 0.02 | 74.7 74.7 6.6 | 5487 |
| 360 | -0.67, 0.39 | -0.67, 0.39 | 2.91, 0.02 | 59.0 59.0 6.8 | 2564 |
| 380 | 0.44, 0.18 | 0.44, 0.18 | 2.98, 0.03 | 4.3 4.3 7.1 | 442 |
| 400 | 1.03, 0.11 | 1.03, 0.11 | 3.07, 0.04 | 0.1 0.1 7.5 | 197 |
| 420 | 1.39, 0.07 | 1.39, 0.07 | 3.21, 0.06 | 0.7 0.7 8.0 | 139 |
| 440 | 1.64, 0.06 | 1.64, 0.06 | 3.46, 0.17 | 1.5 1.5 9.1 | 165 |
| 460 | 1.84, 0.04 | 1.84, 0.04 | 3.36, 0.21 | 2.3 2.3 8.7 | 175 |
| 480 | 1.99, 0.04 | 1.99, 0.04 | 3.88, 0.22 | 2.9 2.9 10.7 | 170 |
| 500 | 2.12, 0.04 | 2.12, 0.04 | 4.84, 0.55 | 3.5 3.5 14.2 | 318 |
| 520 | 2.25, 0.04 | 2.25, 0.04 | 7.67, 3.40 | 4.0 4.0 24.7 | 1365 |
| 540 | 2.38, 0.05 | 2.38, 0.05 | -3.10, 3.98 | 4.6 4.6 50.8 | 4636 |
| 560 | 2.55, 0.08 | 2.55, 0.08 | -0.13, 0.59 | 5.3 5.3 24.6 | 1543 |
| 580 | 2.86, 0.21 | 2.86, 0.21 | 0.85, 0.22 | 6.6 6.6 0.5 | 584 |
| 600 | 2.94, 1.68 | 2.94, 1.68 | 1.30, 0.11 | 10.4 10.4 0.5 | 2504 |
| 620 | 1.73, 0.32 | 1.73, 0.32 | 1.55, 0.07 | 2.2 2.2 1.2 | 698 |
| 640 | 2.11, 0.10 | 2.11, 0.10 | 1.72, 0.05 | 3.4 3.4 1.8 | 227 |
| 660 | 2.29, 0.06 | 2.29, 0.06 | 1.84, 0.04 | 4.2 4.2 2.3 | 141 |
| 680 | 2.41, 0.04 | 2.41, 0.04 | 1.93, 0.03 | 4.7 4.7 2.6 | 112 |
| 700 | 2.51, 0.04 | 2.51, 0.04 | 2.00, 0.02 | 5.1 5.1 2.9 | 103 |
| 720 | 2.61, 0.04 | 2.61, 0.04 | 2.06, 0.02 | 5.5 5.5 3.2 | 103 |
| 740 | 2.70, 0.05 | 2.70, 0.05 | 2.11, 0.02 | 5.9 5.9 3.4 | 110 |
| 760 | 2.80, 0.05 | 2.80, 0.05 | 2.15, 0.02 | 6.4 6.4 3.6 | 123 |
| 780 | 2.92, 0.06 | 2.92, 0.06 | 2.19, 0.02 | 6.9 6.9 3.8 | 144 |
| 800 | 3.06, 0.08 | 3.06, 0.08 | 2.23, 0.02 | 7.4 7.4 3.9 | 176 |
| 820 | 3.24, 0.11 | 3.24, 0.11 | 2.27, 0.02 | 8.2 8.2 4.1 | 224 |
| 840 | 3.47, 0.15 | 3.47, 0.15 | 2.31, 0.02 | 9.1 9.1 4.3 | 301 |
| 860 | 3.79, 0.22 | 3.79, 0.22 | 2.35, 0.02 | 10.4 10.4 4.4 | 430 |
| 880 | 4.29, 0.36 | 4.29, 0.36 | 2.40, 0.03 | 12.3 12.3 4.6 | 672 |
| 900 | 5.14, 0.71 | 5.14, 0.71 | 2.45, 0.03 | 15.3 15.3 4.8 | 1208 |
| 920 | 6.89, 1.91 | 6.89, 1.91 | 2.51, 0.04 | 21.2 21.2 5.1 | 2823 |
| 940 | 8.59, 9.46 | 8.59, 9.46 | 2.58, 0.05 | 35.6 35.6 5.4 | 11456 |
| 960 | -4.77, 6.06 | -4.77, 6.06 | 2.67, 0.06 | 56.4 56.4 5.8 | 20168 |
| 980 | -2.09, 1.42 | -2.09, 1.42 | 2.80, 0.09 | 58.0 58.0 6.4 | 12582 |
| 1000 | -0.65, 0.58 | -0.65, 0.58 | 2.99, 0.16 | 47.4 47.4 7.2 | 7503 |
| 1020 | 0.08, 0.31 | 0.08, 0.31 | 3.29, 0.38 | 18.9 18.9 8.5 | 3406 |
| 1040 | 0.52, 0.19 | 0.52, 0.19 | 3.30, 0.66 | 2.9 2.9 8.9 | 1939 |
| 1060 | 0.81, 0.13 | 0.81, 0.13 | 4.10, 1.10 | 0.4 0.4 12.4 | 1849 |
| 1080 | 1.01, 0.10 | 1.01, 0.10 | 3.99, 4.58 | 0.1 0.1 22.4 | 5050 |
| 1100 | 1.16, 0.07 | 1.16, 0.07 | -0.62, 2.26 | 0.2 0.2 28.5 | 5915 |
| 1120 | 1.28, 0.06 | 1.28, 0.06 | 0.36, 0.62 | 0.4 0.4 7.9 | 2217 |
| 1140 | 1.38, 0.05 | 1.38, 0.05 | 0.92, 0.27 | 0.6 0.6 0.5 | 849 |
| 1160 | 1.45, 0.04 | 1.45, 0.04 | 1.22, 0.15 | 0.9 0.9 0.4 | 478 |
| 1180 | 1.52, 0.03 | 1.52, 0.03 | 1.41, 0.09 | 1.1 1.1 0.8 | 322 |
| 1200 | 1.57, 0.03 | 1.57, 0.03 | 1.53, 0.06 | 1.3 1.3 1.1 | 239 |
| 1220 | 1.62, 0.02 | 1.62, 0.02 | 1.62, 0.05 | 1.4 1.4 1.5 | 188 |
| 1240 | 1.66, 0.02 | 1.66, 0.02 | 1.69, 0.04 | 1.6 1.6 1.7 | 153 |
| 1260 | 1.69, 0.02 | 1.69, 0.02 | 1.74, 0.03 | 1.7 1.7 1.9 | 128 |
| 1280 | 1.73, 0.02 | 1.73, 0.02 | 1.78, 0.02 | 1.8 1.8 2.1 | 110 |
| 1300 | 1.75, 0.01 | 1.75, 0.01 | 1.82, 0.02 | 1.9 1.9 2.2 | 95.6 |
| 1320 | 1.78, 0.01 | 1.78, 0.01 | 1.85, 0.02 | 2.0 2.0 2.3 | 84.2 |
| 1340 | 1.80, 0.01 | 1.80, 0.01 | 1.87, 0.01 | 2.1 2.1 2.4 | 74.9 |
| 1360 | 1.82, 0.01 | 1.82, 0.01 | 1.90, 0.01 | 2.2 2.2 2.5 | 67.3 |
| 1380 | 1.84, 0.01 | 1.84, 0.01 | 1.91, 0.01 | 2.3 2.3 2.6 | 60.9 |
| 1400 | 1.86, 0.01 | 1.86, 0.01 | 1.93, 0.01 | 2.4 2.4 2.7 | 55.4 |
| 1420 | 1.87, 0.01 | 1.87, 0.01 | 1.95, 0.01 | 2.4 2.4 2.7 | 50.8 |
| 1440 | 1.89, 0.01 | 1.89, 0.01 | 1.96, 0.01 | 2.5 2.5 2.8 | 46.7 |
| 1460 | 1.90, 0.01 | 1.90, 0.01 | 1.97, 0.01 | 2.5 2.5 2.8 | 43.2 |
| 1480 | 1.91, 0.01 | 1.91, 0.01 | 1.98, 0.01 | 2.6 2.6 2.9 | 40.1 |
| 1500 | 1.93, 0.01 | 1.93, 0.01 | 1.99, 0.01 | 2.6 2.6 2.9 | 37.4 |
| 1520 | 1.94, 0.01 | 1.94, 0.01 | 2.00, 0.00 | 2.7 2.7 2.9 | 34.9 |
| 1540 | 1.95, 0.00 | 1.95, 0.00 | 2.01, 0.00 | 2.7 2.7 3.0 | 32.7 |
| 1560 | 1.96, 0.00 | 1.96, 0.00 | 2.02, 0.00 | 2.8 2.8 3.0 | 30.8 |
| 1580 | 1.96, 0.00 | 1.96, 0.00 | 2.02, 0.00 | 2.8 2.8 3.0 | 29.0 |
| 1600 | 1.97, 0.00 | 1.97, 0.00 | 2.03, 0.00 | 2.8 2.8 3.1 | 27.4 |
| 1620 | 1.98, 0.00 | 1.98, 0.00 | 2.03, 0.00 | 2.9 2.9 3.1 | 25.9 |
| 1640 | 1.99, 0.00 | 1.99, 0.00 | 2.04, 0.00 | 2.9 2.9 3.1 | 24.6 |
| 1660 | 1.99, 0.00 | 1.99, 0.00 | 2.05, 0.00 | 2.9 2.9 3.1 | 23.4 |
| 1680 | 2.00, 0.00 | 2.00, 0.00 | 2.05, 0.00 | 2.9 2.9 3.2 | 22.2 |
| 1700 | 2.01, 0.00 | 2.01, 0.00 | 2.06, 0.00 | 3.0 3.0 3.2 | 21.2 |
| 1720 | 2.01, 0.00 | 2.01, 0.00 | 2.06, 0.00 | 3.0 3.0 3.2 | 20.2 |
| 1740 | 2.02, 0.00 | 2.02, 0.00 | 2.06, 0.00 | 3.0 3.0 3.2 | 19.3 |
| 1760 | 2.02, 0.00 | 2.02, 0.00 | 2.07, 0.00 | 3.0 3.0 3.2 | 18.5 |
| 1780 | 2.03, 0.00 | 2.03, 0.00 | 2.07, 0.00 | 3.1 3.1 3.2 | 17.7 |
| 1800 | 2.03, 0.00 | 2.03, 0.00 | 2.07, 0.00 | 3.1 3.1 3.3 | 17.0 |
| 1820 | 2.04, 0.00 | 2.04, 0.00 | 2.08, 0.00 | 3.1 3.1 3.3 | 16.3 |
| 1840 | 2.04, 0.00 | 2.04, 0.00 | 2.08, 0.00 | 3.1 3.1 3.3 | 15.7 |

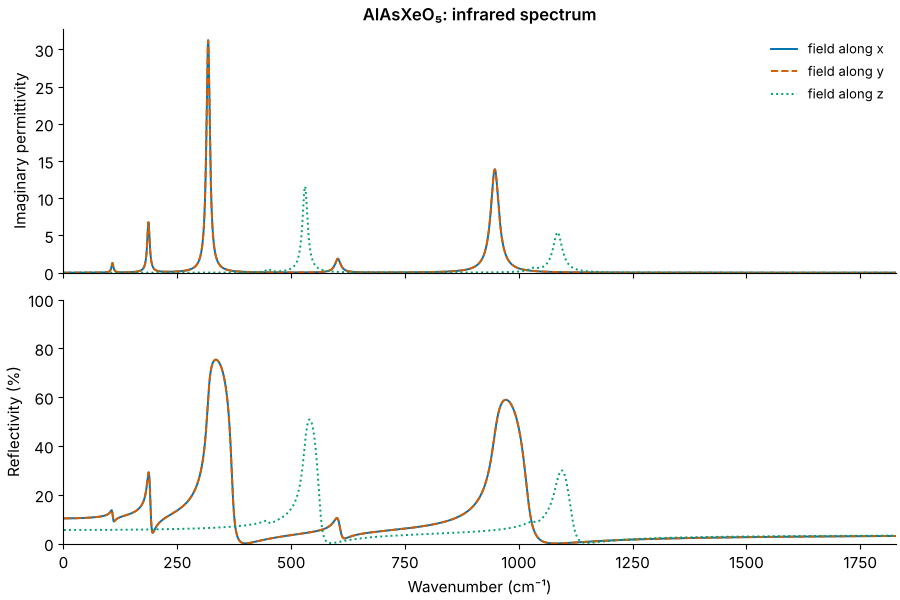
The imaginary permittivity (top) and the reflectivity at normal incidence (bottom) of polymorph S16 of AlAsXeO5, for light polarised along each Cartesian axis. Each line has an assumed width of 3 cm⁻¹ plus 2% of its frequency.

Without damping, the widest bands of negative permittivity are 948–1019 cm⁻¹ along x and y; 531–563 cm⁻¹ along z.

## Error bars

The whole strength is 3482 ± 1 km/mol per formula unit. Worked out again, it changes by 0.2 with the field's response from the other k-mesh.

The error bars are numerical, and rounded up. They leave out the functional's own error, which is usually the larger, and all effects of temperature.

## Limits

Widths are assumed. Overtones, combinations, free carriers and the shifts that a powder's grains cause are left out.
